# Powder patterns and thermal motion: CaSm5Po4P3, polymorph S35

DFT here is VASP in r²SCAN+rVV10.

The nominal charges in CaSm5Po4P3 are Ca +2, Sm +3, Po -2 and P -3.

The potential here is PET-MAD (pet-mad-s v1.6.0), an open one that learned r²SCAN and covers these elements. It has no spin–orbit coupling, and no bar covers that. Po is given a mass of 208.98, and the heat and damage of radioactive decay are left out.

A powder pattern is how a laboratory would recognise the phase. The lines' places follow from the cell by Bragg's law, λ = 2d sin θ, and their strengths from the structure factor F = Σ f·exp(−2π² g·U·g)·exp(2πi g·r), summed over the atoms. Here g is the reciprocal vector of length 1/d, r an atom's place, U its tensor of mean square displacements, and f its scattering strength. For X-rays f starts at the atomic number and falls with sin θ/λ, and for neutrons it's a fixed length, which doesn't grow with the atomic number. Both come from standard tables for neutral, natural atoms. The wavelength is set to λ = 1.5406 Å (copper Kα₁) throughout.

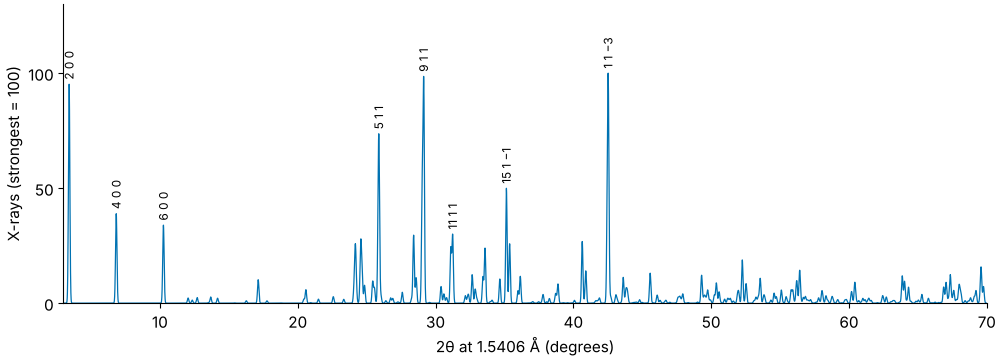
The calculated powder pattern of S35, for X-rays. Lines are given a full width of 0.12°, and some strong peaks are labelled, in the conventional cell of S35, by the reflection that adds the most at their top.

## Polymorph S35

DFT's static cell, in Cm, has a = 51.789, b = 4.254 and c = 7.352 Å, with α = 90.0°, β = 93.1° and γ = 90.0°. No thermal expansion could be calculated for it, so that cell is used, and a warm sample's lines would shift.

Its harmonic phonons in PET-MAD aren't all real as interpolated, so no thermal factors are applied, and the lines at high angles are too strong.

### The strongest X-ray line, worked through

For 2 0 0, d = 25.8561 Å, so 2θ = 3.41° and sin θ/λ = 0.0193 per Å. Each element's sum is over its atoms in the calculated cell of 26, and holds their phases.

| Element | f (electrons) | Sum, real part | Imaginary part |
| --- | --- | --- | --- |
| P | 14.91 | 0.865 | −2.833 |
| Ca | 19.85 | −0.601 | −1.908 |
| Sm | 61.74 | 1.447 | −0.027 |
| Po | 83.76 | −0.902 | 2.461 |

Adding f times each sum gives |F| = 125.2 electrons. The line's strength is |F|² times the number of equivalent reflections, 2, times the Lorentz and polarisation factor (1 + cos²2θ)/(sin²θ·cos θ) = 2250.4.

### Lines

From 2θ = 3.1° to 70°, 180 distinct reflections reach 1% of the strongest for X-rays. These are the 150 strongest. Reflections that overlap are listed apart.

| h k l | d (Å) | 2θ (°) | Equivalents | X-ray F (electrons) | X-ray strength (strongest = 100) |
| --- | --- | --- | --- | --- | --- |
| 2 0 0 | 25.8561 | 3.41 | 2 | 125.2 | 100.0 |
| 4 0 0 | 12.9280 | 6.83 | 2 | 160.5 | 40.9 |
| 6 0 0 | 8.6187 | 10.26 | 2 | 225.4 | 35.6 |
| 0 0 1 | 7.3406 | 12.05 | 2 | 68.1 | 2.3 |
| 2 0 −1 | 7.1650 | 12.34 | 2 | 54.0 | 1.4 |
| 2 0 1 | 6.9624 | 12.70 | 2 | 74.8 | 2.5 |
| 8 0 0 | 6.4640 | 13.69 | 2 | 84.8 | 2.8 |
| 4 0 1 | 6.2388 | 14.18 | 2 | 78.7 | 2.3 |
| 10 0 0 | 5.1712 | 17.13 | 2 | 208.1 | 10.7 |
| 10 0 −1 | 4.3405 | 20.44 | 2 | 102.2 | 1.8 |
| 12 0 0 | 4.3093 | 20.59 | 2 | 190.5 | 6.1 |
| 3 1 0 | 4.1301 | 21.50 | 4 | 72.2 | 1.6 |
| 5 1 0 | 3.9345 | 22.58 | 4 | 102.9 | 3.0 |
| 12 0 −1 | 3.8081 | 23.34 | 2 | 115.6 | 1.7 |
| 14 0 0 | 3.6937 | 24.07 | 2 | 178.1 | 3.9 |
| 7 1 0 | 3.6869 | 24.12 | 4 | 122.2 | 3.6 |
| 1 1 −1 | 3.6785 | 24.18 | 4 | 286.0 | 19.8 |
| 0 0 2 | 3.6703 | 24.23 | 2 | 260.1 | 8.2 |
| 3 1 −1 | 3.6200 | 24.57 | 4 | 332.6 | 25.9 |
| 2 0 2 | 3.6066 | 24.66 | 2 | 344.5 | 13.8 |
| 4 0 −2 | 3.5825 | 24.83 | 2 | 159.4 | 2.9 |
| 3 1 1 | 3.5793 | 24.86 | 4 | 154.0 | 5.4 |
| 5 1 −1 | 3.4983 | 25.44 | 4 | 212.3 | 9.8 |
| 4 0 2 | 3.4812 | 25.57 | 2 | 248.7 | 6.7 |
| 6 0 −2 | 3.4453 | 25.84 | 2 | 504.7 | 26.8 |
| 5 1 1 | 3.4380 | 25.89 | 4 | 536.8 | 60.4 |
| 9 1 0 | 3.4195 | 26.04 | 4 | 125.1 | 3.2 |
| 7 1 −1 | 3.3314 | 26.74 | 4 | 111.0 | 2.4 |
| 6 0 2 | 3.3123 | 26.90 | 2 | 149.4 | 2.2 |
| 16 0 0 | 3.2320 | 27.58 | 2 | 178.0 | 2.9 |
| 14 0 1 | 3.2295 | 27.60 | 2 | 154.5 | 2.2 |
| 11 1 0 | 3.1548 | 28.27 | 4 | 103.7 | 1.9 |
| 9 1 −1 | 3.1390 | 28.41 | 4 | 424.3 | 31.0 |
| 8 0 2 | 3.1194 | 28.59 | 2 | 369.5 | 11.6 |
| 10 0 −2 | 3.0732 | 29.03 | 2 | 783.1 | 50.4 |
| 9 1 1 | 3.0617 | 29.14 | 4 | 777.0 | 98.5 |
| 11 1 −1 | 2.9379 | 30.40 | 4 | 225.8 | 7.6 |
| 10 0 2 | 2.9188 | 30.60 | 2 | 239.8 | 4.2 |
| 16 0 1 | 2.9002 | 30.81 | 2 | 177.1 | 2.3 |
| 18 0 0 | 2.8729 | 31.11 | 2 | 261.9 | 4.9 |
| 12 0 −2 | 2.8726 | 31.11 | 2 | 529.7 | 19.9 |
| 11 1 1 | 2.8606 | 31.24 | 4 | 467.7 | 30.7 |
| 1 1 −2 | 2.7812 | 32.16 | 4 | 160.4 | 3.4 |
| 1 1 2 | 2.7685 | 32.31 | 4 | 122.2 | 2.0 |
| 3 1 −2 | 2.7617 | 32.39 | 4 | 162.7 | 3.4 |
| 13 1 −1 | 2.7397 | 32.66 | 4 | 319.3 | 13.0 |
| 12 0 2 | 2.7218 | 32.88 | 2 | 311.1 | 6.1 |
| 5 1 −2 | 2.7122 | 33.00 | 4 | 125.9 | 2.0 |
| 14 0 −2 | 2.6776 | 33.44 | 2 | 441.3 | 11.8 |
| 13 1 1 | 2.6658 | 33.59 | 4 | 456.3 | 25.0 |
| 20 0 0 | 2.5856 | 34.67 | 2 | 443.3 | 11.0 |
| 15 1 −1 | 2.5517 | 35.14 | 4 | 694.2 | 52.5 |
| 14 0 2 | 2.5353 | 35.38 | 2 | 710.8 | 27.1 |
| 16 0 −2 | 2.4940 | 35.98 | 2 | 331.4 | 5.7 |
| 15 1 1 | 2.4828 | 36.15 | 4 | 344.3 | 12.1 |
| 17 1 −1 | 2.3774 | 37.81 | 4 | 186.4 | 3.2 |
| 22 0 0 | 2.3506 | 38.26 | 2 | 214.6 | 2.1 |
| 18 0 −2 | 2.3247 | 38.70 | 2 | 280.0 | 3.5 |
| 6 0 3 | 2.3208 | 38.77 | 2 | 177.2 | 1.4 |
| 17 1 1 | 2.3142 | 38.89 | 4 | 315.5 | 8.7 |
| 19 1 −1 | 2.2180 | 40.64 | 4 | 597.0 | 28.1 |
| 18 0 2 | 2.2046 | 40.90 | 2 | 608.8 | 14.4 |
| 24 0 0 | 2.1547 | 41.89 | 2 | 251.6 | 2.3 |
| 0 2 0 | 2.1268 | 42.47 | 2 | 1112.6 | 44.3 |
| 1 1 −3 | 2.1234 | 42.54 | 4 | 1082.6 | 83.6 |
| 1 1 3 | 2.1150 | 42.72 | 4 | 194.0 | 2.7 |
| 4 2 0 | 2.0987 | 43.07 | 4 | 140.8 | 1.4 |
| 5 1 −3 | 2.0976 | 43.09 | 4 | 163.8 | 1.9 |
| 21 1 −1 | 2.0734 | 43.62 | 4 | 417.8 | 11.8 |
| 6 2 0 | 2.0651 | 43.80 | 4 | 194.8 | 2.5 |
| 7 1 −3 | 2.0649 | 43.81 | 4 | 194.1 | 2.5 |
| 20 0 2 | 2.0615 | 43.88 | 2 | 346.7 | 4.0 |
| 5 1 3 | 2.0586 | 43.95 | 4 | 212.0 | 3.0 |
| 26 0 0 | 1.9889 | 45.57 | 2 | 656.5 | 13.2 |
| 11 1 −3 | 1.9688 | 46.07 | 4 | 188.1 | 2.1 |
| 10 2 0 | 1.9672 | 46.10 | 4 | 176.3 | 1.9 |
| 12 2 0 | 1.9075 | 47.64 | 4 | 162.2 | 1.5 |
| 24 0 −2 | 1.9041 | 47.73 | 2 | 310.6 | 2.7 |
| 23 1 1 | 1.8960 | 47.94 | 4 | 272.6 | 4.0 |
| 28 0 0 | 1.8469 | 49.30 | 2 | 670.2 | 11.5 |
| 0 2 2 | 1.8400 | 49.50 | 4 | 227.5 | 2.6 |
| 2 0 −4 | 1.8376 | 49.57 | 2 | 246.1 | 1.5 |
| 2 2 2 | 1.8319 | 49.73 | 4 | 294.4 | 4.3 |
| 4 0 −4 | 1.8309 | 49.76 | 2 | 243.6 | 1.5 |
| 4 2 2 | 1.8149 | 50.23 | 4 | 212.0 | 2.2 |
| 6 2 −2 | 1.8100 | 50.38 | 4 | 434.2 | 9.2 |
| 4 0 4 | 1.8033 | 50.58 | 2 | 460.5 | 5.1 |
| 25 1 1 | 1.7828 | 51.20 | 4 | 190.6 | 1.7 |
| 10 0 −4 | 1.7600 | 51.91 | 2 | 394.8 | 3.5 |
| 8 2 2 | 1.7573 | 52.00 | 4 | 319.5 | 4.6 |
| 10 2 −2 | 1.7492 | 52.26 | 4 | 664.2 | 19.7 |
| 8 0 4 | 1.7406 | 52.53 | 2 | 628.3 | 8.7 |
| 10 2 2 | 1.7190 | 53.25 | 4 | 204.3 | 1.8 |
| 19 1 −3 | 1.7130 | 53.45 | 4 | 194.6 | 1.6 |
| 18 2 0 | 1.7097 | 53.56 | 4 | 225.0 | 2.1 |
| 12 2 −2 | 1.7096 | 53.56 | 4 | 455.4 | 8.8 |
| 17 1 3 | 1.7025 | 53.80 | 4 | 245.8 | 2.5 |
| 10 0 4 | 1.7005 | 53.87 | 2 | 331.7 | 2.3 |
| 27 1 1 | 1.6805 | 54.56 | 4 | 271.4 | 3.0 |
| 14 0 −4 | 1.6804 | 54.57 | 2 | 274.3 | 1.5 |
| 12 2 2 | 1.6760 | 54.72 | 4 | 270.5 | 2.9 |
| 14 2 −2 | 1.6657 | 55.09 | 4 | 387.6 | 6.0 |
| 12 0 4 | 1.6562 | 55.44 | 2 | 383.0 | 2.9 |
| 21 1 −3 | 1.6463 | 55.80 | 4 | 386.3 | 5.8 |
| 20 2 0 | 1.6429 | 55.92 | 4 | 386.9 | 5.7 |
| 19 1 3 | 1.6360 | 56.18 | 4 | 388.6 | 5.7 |
| 16 0 −4 | 1.6346 | 56.23 | 2 | 562.8 | 6.0 |
| 14 2 2 | 1.6296 | 56.42 | 4 | 621.6 | 14.5 |
| 25 1 2 | 1.6275 | 56.50 | 4 | 200.1 | 1.5 |
| 29 1 −1 | 1.6225 | 56.69 | 4 | 264.4 | 2.6 |
| 16 2 −2 | 1.6186 | 56.84 | 4 | 285.6 | 3.0 |
| 14 0 4 | 1.6089 | 57.21 | 2 | 294.7 | 1.6 |
| 30 0 −2 | 1.5941 | 57.79 | 2 | 365.0 | 2.4 |
| 29 1 1 | 1.5880 | 58.03 | 4 | 377.0 | 5.0 |
| 23 1 −3 | 1.5808 | 58.32 | 4 | 230.2 | 1.8 |
| 18 2 −2 | 1.5695 | 58.78 | 4 | 242.8 | 2.0 |
| 16 0 4 | 1.5597 | 59.19 | 2 | 295.3 | 1.5 |
| 20 0 −4 | 1.5366 | 60.17 | 2 | 487.6 | 3.9 |
| 31 1 −1 | 1.5355 | 60.22 | 4 | 249.5 | 2.0 |
| 18 2 2 | 1.5308 | 60.42 | 4 | 532.4 | 9.1 |
| 25 1 −3 | 1.5174 | 61.02 | 4 | 219.7 | 1.5 |
| 24 2 0 | 1.5140 | 61.17 | 4 | 223.6 | 1.6 |
| 23 1 3 | 1.5078 | 61.45 | 4 | 245.0 | 1.9 |
| 22 0 −4 | 1.4864 | 62.43 | 2 | 417.7 | 2.6 |
| 15 1 4 | 1.4848 | 62.50 | 4 | 222.3 | 1.5 |
| 20 2 2 | 1.4804 | 62.71 | 4 | 307.5 | 2.8 |
| 27 1 −3 | 1.4564 | 63.87 | 4 | 627.7 | 11.2 |
| 26 2 0 | 1.4530 | 64.03 | 4 | 587.6 | 9.8 |
| 25 1 3 | 1.4471 | 64.32 | 4 | 508.0 | 7.2 |
| 34 0 −2 | 1.4330 | 65.03 | 2 | 314.4 | 1.4 |
| 33 1 1 | 1.4280 | 65.29 | 4 | 382.2 | 4.0 |
| 24 2 −2 | 1.4189 | 65.76 | 4 | 282.5 | 2.1 |
| 29 1 −3 | 1.3980 | 66.87 | 4 | 532.6 | 7.3 |
| 28 2 0 | 1.3948 | 67.05 | 4 | 597.6 | 9.2 |
| 27 1 3 | 1.3893 | 67.35 | 4 | 620.3 | 9.8 |
| 3 3 −1 | 1.3888 | 67.37 | 4 | 254.2 | 1.6 |
| 1 1 5 | 1.3853 | 67.57 | 4 | 243.4 | 1.5 |
| 35 1 −1 | 1.3845 | 67.61 | 4 | 385.9 | 3.8 |
| 34 0 2 | 1.3787 | 67.93 | 2 | 344.5 | 1.5 |
| 5 3 1 | 1.3778 | 67.98 | 4 | 417.3 | 4.3 |
| 7 1 −5 | 1.3770 | 68.03 | 4 | 348.2 | 3.0 |
| 4 2 4 | 1.3754 | 68.12 | 4 | 416.9 | 4.3 |
| 36 0 −2 | 1.3631 | 68.82 | 2 | 422.8 | 2.2 |
| 35 1 1 | 1.3585 | 69.09 | 4 | 336.6 | 2.7 |
| 9 3 −1 | 1.3564 | 69.21 | 4 | 330.9 | 2.6 |
| 10 2 −4 | 1.3561 | 69.22 | 4 | 357.1 | 3.1 |
| 7 1 5 | 1.3513 | 69.51 | 4 | 243.2 | 1.4 |
| 11 1 −5 | 1.3501 | 69.57 | 4 | 575.8 | 7.9 |
| 9 3 1 | 1.3499 | 69.59 | 4 | 590.8 | 8.3 |
| 8 2 4 | 1.3470 | 69.76 | 4 | 563.0 | 7.5 |

## Limits

Texture, absorption, anomalous scattering and diffuse scattering are left out. The peaks' angles have no error bar, since PET-MAD's relaxed structure is too far from DFT's for their lines to be compared. No thermal factors or expansion could be calculated for S35, since too many of its interpolated phonons in PET-MAD are imaginary. Neutrons are strongly absorbed by natural Sm, and that absorption is left out. No neutron scattering length is tabulated for Po in pymatgen, so there is no neutron pattern.
